# Adsorption of small molecules: Ga2Ir3Pb3O12, polymorph F1

The nominal charges in Ga2Ir3Pb3O12 are Ga +3, Ir +4, Pb +2 and O -2.

## Set-up

The slabs are cut from polymorph F1, in its state F1-1, as DFT relaxed it. Its indices are those of the surface energies.

The adsorption energy is E = E_both − E_slab − E_molecule, which is negative where the molecule binds. It bears on how the crystal takes to air, and on its use as a sensor or a catalyst.

The face is (001), on its best cut. It is the upper side of the (001) slab, whose other side differs and isn't searched. It is in a slab of 120 atoms whose surface cell is 11.25 by 7.24 Å at 104.9°, with one molecule in it. The sites are searched in PET-MAD, an open machine-learned potential trained on r²SCAN, with the D3 dispersion correction added. D3 alone treats Ir as Au. In each try the molecule is turned at random, lowered at a random place until it touches, and relaxed together with 26 of the slab's atoms. Those over 4 Å under the top are held. So are the magnetic atoms and their nearest neighbours, out to 1.15 times each one's shortest distance, where PET-OMat had relaxed them, since PET-MAD has no spin. Any binding to them is therefore unsure, in either direction. Water is also started split, as OH and H. A molecule counts as split if its own bonds have changed. After each try the molecule is taken away and the face relaxed again. If that lies over 0.05 eV under the clean face, the molecule has also set off a change of the face, and E_slab is the changed face's energy. A try doesn't count if it gains over 6 eV, if it only swaps an H with the slab, or if the molecule or a piece of it ends over 4.5 Å from the slab.

## The search

PET-MAD returned −838.5871 eV for the clean slab, and the following for the molecules alone.

| Molecule | Energy (eV) | Bonds (Å) |
| --- | --- | --- |
| H₂O | −15.3019 | O–H 0.96, O–H 0.96 |
| CO₂ | −24.7570 | C–O 1.16, C–O 1.16 |
| CO | −16.0395 | O–C 1.13 |
| NH₃ | −20.7768 | N–H 1.01, N–H 1.01, N–H 1.01 |

### H₂O

The contacts are the shortest distance from each of the molecule's elements to the slab, and name the molecule's atom first. The height is its mean above the face's outermost atom.

| Started | Ended | Energy (eV) | E_slab (eV) | Adsorption energy (eV) | Its bonds (Å) | Closest contacts (Å) | Height (Å) | Face's largest move (Å) | Counts |
| --- | --- | --- | --- | --- | --- | --- | --- | --- | --- |
| split | split | −855.1299 | −838.5871 | −1.241 | O–H 0.96 | H–O 0.99, O–Ga 1.88 | −0.01 | 0.47 | yes |
| split | whole | −854.7879 | −838.5871 | −0.899 | O–H 0.96, O–H 1.00 | H–O 1.65, O–Pb 2.54 | 0.24 | 0.05 | yes |
| whole | whole | −854.7873 | −838.5871 | −0.898 | O–H 0.96, O–H 1.00 | H–O 1.63, O–Pb 2.55 | 0.22 | 0.05 | yes |
| whole | whole | −854.7864 | −838.5871 | −0.897 | O–H 0.96, O–H 1.00 | H–O 1.63, O–Pb 2.54 | 0.19 | 0.05 | yes |
| whole | whole | −854.7363 | −838.5871 | −0.847 | O–H 0.96, O–H 1.00 | H–O 1.73, O–Ga 2.25 | 0.35 | 0.23 | yes |
| whole | whole | −854.6949 | −838.5871 | −0.806 | O–H 0.96, O–H 1.00 | H–O 1.67, O–Pb 2.54 | 0.22 | 0.10 | yes |
| whole | whole | −854.6940 | −838.5871 | −0.805 | O–H 0.96, O–H 1.00 | H–O 1.67, O–Pb 2.55 | 0.26 | 0.12 | yes |
| whole | whole | −854.6599 | −838.5871 | −0.771 | O–H 0.96, O–H 1.00 | H–O 1.78, O–Ga 2.26 | 0.28 | 0.25 | yes |
| split | split | −854.6569 | −838.5871 | −0.768 | O–H 0.96 | H–O 0.96, O–Ga 1.93 | 0.26 | 0.86 | yes |
| split | split | −854.6035 | −838.5871 | −0.714 | O–H 0.96 | H–O 1.00, O–Pb 2.20 | 0.10 | 0.20 | yes |
| split | split | −854.5561 | −838.5871 | −0.667 | O–H 0.97 | H–O 0.97, O–Ga 1.86 | 0.37 | 0.92 | yes |
| split | split | −854.5330 | −838.5871 | −0.644 | O–H 0.96 | H–O 0.97, O–Pb 2.41 | 0.54 | 1.95 | yes |
| whole | whole | −854.5304 | −838.5871 | −0.641 | O–H 0.97, O–H 0.97 | H–O 2.41, O–Pb 2.59 | 0.35 | 0.07 | yes |
| whole | whole | −854.4585 | −838.5871 | −0.570 | O–H 0.96, O–H 0.98 | H–O 1.83, O–O 2.68 | 0.90 | 0.07 | yes |
| whole | whole | −854.3703 | −838.5871 | −0.481 | O–H 0.96, O–H 0.98 | H–O 1.86, O–O 2.77 | 1.33 | 0.06 | yes |
| whole | whole | −854.3616 | −838.5871 | −0.473 | O–H 0.96, O–H 0.98 | H–O 1.76, O–O 2.66 | 2.03 | 0.05 | yes |
| whole | whole | −854.3595 | −838.5871 | −0.471 | O–H 0.96, O–H 0.98 | H–O 1.76, O–O 2.74 | 1.94 | 0.04 | yes |
| whole | whole | −854.3564 | −838.5871 | −0.467 | O–H 0.96, O–H 0.98 | H–O 1.77, O–O 2.72 | 1.98 | 0.05 | yes |
| split | split | −854.3136 | −838.5871 | −0.425 | O–H 0.96 | H–O 1.01, O–Pb 2.22 | 0.36 | 0.48 | yes |
| whole | whole | −854.0861 | −838.5871 | −0.197 | O–H 0.96, O–H 0.96 | O–Pb 3.02, H–Pb 3.36 | 3.23 | 0.04 | yes |
| whole | whole | −854.0812 | −838.5871 | −0.192 | O–H 0.96, O–H 0.96 | O–Pb 3.04, H–Pb 3.49 | 3.38 | 0.04 | yes |
| split | split | −853.9858 | −838.5871 | −0.097 | O–H 0.96 | H–O 1.01, O–Pb 2.14 | 0.82 | 0.65 | yes |
| split | split | −853.4311 | −838.5871 | 0.458 | O–H 0.96 | H–O 0.99, O–Ga 1.88 | −0.77 | 0.53 | yes |
| split | split | −852.0287 | −838.5871 | 1.860 | O–H 0.97 | H–Pb 1.79, O–Pb 2.12 | 0.21 | 0.43 | yes |
| split | split | −851.6340 | −838.5871 | 2.255 | O–H 0.96 | H–Ga 1.56, O–Pb 2.14 | 1.51 | 0.83 | yes |
| split | split | −851.5610 | −838.5871 | 2.328 | O–H 0.96 | H–Pb 1.75, O–Pb 2.10 | 1.38 | 0.17 | yes |
| split | split | −851.5602 | −838.5871 | 2.329 | O–H 0.96 | H–Pb 1.76, O–Pb 2.11 | 1.51 | 0.17 | yes |
| split | split | −851.0716 | −838.5871 | 2.817 | O–H 1.03 | O–O 1.47, H–O 1.51 | −0.25 | 0.48 | yes |

### CO₂

| Started | Ended | Energy (eV) | E_slab (eV) | Adsorption energy (eV) | Its bonds (Å) | Closest contacts (Å) | Height (Å) | Face's largest move (Å) | Counts |
| --- | --- | --- | --- | --- | --- | --- | --- | --- | --- |
| whole | whole | −864.0449 | −838.5871 | −0.701 | C–O 1.16, C–O 1.17 | C–O 2.72, O–O 2.95 | 1.01 | 0.04 | yes |
| whole | whole | −864.0440 | −838.5871 | −0.700 | C–O 1.16, C–O 1.16 | C–O 2.67, O–O 2.88 | 0.98 | 0.04 | yes |
| whole | whole | −864.0439 | −838.5871 | −0.700 | C–O 1.16, C–O 1.16 | C–O 2.67, O–O 2.90 | 0.98 | 0.03 | yes |
| whole | whole | −864.0424 | −838.5871 | −0.698 | C–O 1.16, C–O 1.17 | C–O 2.77, O–Ga 2.89 | 1.02 | 0.04 | yes |
| whole | whole | −864.0416 | −838.5871 | −0.698 | C–O 1.16, C–O 1.16 | C–O 2.65, O–O 2.88 | 0.97 | 0.04 | yes |
| whole | whole | −863.8850 | −838.5871 | −0.541 | C–O 1.16, C–O 1.16 | O–Pb 3.05, C–O 3.28 | 1.26 | 0.04 | yes |
| whole | whole | −863.8731 | −838.5871 | −0.529 | C–O 1.16, C–O 1.16 | O–Pb 3.01, C–O 3.50 | 1.27 | 0.04 | yes |
| whole | whole | −863.8344 | −838.5871 | −0.490 | C–O 1.16, C–O 1.16 | O–Ga 3.18, C–Pb 3.58 | 1.35 | 0.04 | yes |
| whole | whole | −863.7572 | −838.5871 | −0.413 | C–O 1.16, C–O 1.16 | O–Pb 3.16, C–O 3.31 | 2.85 | 0.03 | yes |
| whole | whole | −863.6951 | −838.5871 | −0.351 | C–O 1.16, C–O 1.16 | O–Pb 3.46, C–Pb 3.60 | 3.44 | 0.01 | yes |
| whole | whole | −863.6928 | −838.5871 | −0.349 | C–O 1.16, C–O 1.16 | O–O 3.63, C–Pb 3.66 | 3.26 | 0.01 | yes |
| whole | whole | −863.6857 | −838.5871 | −0.342 | C–O 1.16, C–O 1.16 | O–Pb 3.69, C–Pb 3.73 | 3.20 | 0.01 | yes |
| whole | whole | −863.6850 | −838.5871 | −0.341 | C–O 1.16, C–O 1.16 | C–Pb 3.72, O–Pb 3.76 | 3.48 | 0.02 | yes |
| whole | whole | −863.6612 | −838.5871 | −0.317 | C–O 1.16, C–O 1.16 | C–Pb 3.51, O–Pb 3.68 | 3.47 | 0.02 | yes |

### CO

| Started | Ended | Energy (eV) | E_slab (eV) | Adsorption energy (eV) | Its bonds (Å) | Closest contacts (Å) | Height (Å) | Face's largest move (Å) | Counts |
| --- | --- | --- | --- | --- | --- | --- | --- | --- | --- |
| whole | whole | −854.9432 | −838.5871 | −0.317 | O–C 1.13 | C–O 3.04, O–O 3.37 | 1.30 | 0.03 | yes |
| whole | whole | −854.9410 | −838.5871 | −0.314 | O–C 1.13 | C–O 2.85, O–O 3.07 | 1.29 | 0.02 | yes |
| whole | whole | −854.9393 | −838.5871 | −0.313 | O–C 1.13 | C–O 2.95, O–O 3.13 | 1.18 | 0.02 | yes |
| whole | whole | −854.9269 | −838.5871 | −0.300 | O–C 1.13 | C–O 2.91, O–Ga 3.21 | 1.23 | 0.02 | yes |
| whole | whole | −854.9081 | −838.5871 | −0.282 | O–C 1.13 | O–O 3.17, C–O 3.34 | 1.34 | 0.02 | yes |
| whole | whole | −854.9062 | −838.5871 | −0.280 | O–C 1.13 | C–O 2.95, O–O 3.33 | 1.31 | 0.02 | yes |
| whole | whole | −854.8906 | −838.5871 | −0.264 | O–C 1.13 | C–O 3.46, O–Pb 3.47 | 1.36 | 0.03 | yes |
| whole | whole | −854.8889 | −838.5871 | −0.262 | O–C 1.13 | O–O 3.28, C–O 3.75 | 1.54 | 0.04 | yes |
| whole | whole | −854.8525 | −838.5871 | −0.226 | O–C 1.13 | C–O 3.09, O–O 3.36 | 2.61 | 0.03 | yes |
| whole | whole | −854.8442 | −838.5871 | −0.218 | O–C 1.13 | C–O 3.09, O–O 3.47 | 2.64 | 0.03 | yes |
| whole | whole | −854.8297 | −838.5871 | −0.203 | O–C 1.13 | C–O 3.07, O–O 3.29 | 2.67 | 0.02 | yes |
| whole | whole | −854.7926 | −838.5871 | −0.166 | O–C 1.13 | C–Pb 3.88, O–Pb 3.99 | 3.42 | 0.02 | yes |
| whole | whole | −854.7862 | −838.5871 | −0.160 | O–C 1.13 | O–Pb 3.88, C–Pb 3.92 | 3.69 | 0.01 | yes |
| whole | whole | −854.7656 | −838.5871 | −0.139 | O–C 1.13 | C–Pb 3.80, O–Pb 4.03 | 3.85 | 0.01 | yes |

### NH₃

| Started | Ended | Energy (eV) | E_slab (eV) | Adsorption energy (eV) | Its bonds (Å) | Closest contacts (Å) | Height (Å) | Face's largest move (Å) | Counts |
| --- | --- | --- | --- | --- | --- | --- | --- | --- | --- |
| whole | whole | −860.3175 | −838.5871 | −0.954 | N–H 1.01, N–H 1.01, N–H 1.02 | H–O 2.13, N–Ga 2.16 | 0.54 | 0.24 | yes |
| whole | whole | −860.3174 | −838.5871 | −0.954 | N–H 1.01, N–H 1.01, N–H 1.03 | H–O 2.03, N–Ga 2.16 | 0.52 | 0.26 | yes |
| whole | whole | −860.3004 | −838.5871 | −0.937 | N–H 1.01, N–H 1.01, N–H 1.03 | H–O 1.91, N–Pb 2.48 | 0.55 | 0.07 | yes |
| whole | whole | −860.3003 | −838.5871 | −0.936 | N–H 1.01, N–H 1.01, N–H 1.03 | H–O 1.91, N–Pb 2.47 | 0.54 | 0.07 | yes |
| whole | whole | −860.2988 | −838.5871 | −0.935 | N–H 1.01, N–H 1.01, N–H 1.03 | H–O 1.90, N–Pb 2.47 | 0.53 | 0.07 | yes |
| whole | whole | −860.2984 | −838.5871 | −0.934 | N–H 1.01, N–H 1.01, N–H 1.03 | H–O 1.90, N–Pb 2.46 | 0.52 | 0.07 | yes |
| whole | whole | −859.8341 | −838.5871 | −0.470 | N–H 1.01, N–H 1.01, N–H 1.02 | H–O 2.13, N–O 2.86 | 1.44 | 0.09 | yes |
| whole | whole | −859.8127 | −838.5871 | −0.449 | N–H 1.01, N–H 1.01, N–H 1.02 | H–O 2.08, N–O 2.88 | 1.24 | 0.09 | yes |
| whole | whole | −859.7390 | −838.5871 | −0.375 | N–H 1.01, N–H 1.01, N–H 1.02 | H–O 1.97, N–O 2.84 | 2.32 | 0.07 | yes |
| whole | whole | −859.7103 | −838.5871 | −0.346 | N–H 1.01, N–H 1.01, N–H 1.02 | H–O 1.98, N–O 2.99 | 2.23 | 0.03 | yes |
| whole | whole | −859.6827 | −838.5871 | −0.319 | N–H 1.01, N–H 1.01, N–H 1.02 | H–O 2.05, N–O 3.05 | 2.40 | 0.03 | yes |
| whole | whole | −859.6723 | −838.5871 | −0.308 | N–H 1.01, N–H 1.01, N–H 1.02 | H–O 2.03, N–O 3.05 | 2.35 | 0.03 | yes |
| whole | whole | −859.4704 | −838.5871 | −0.106 | N–H 1.01, N–H 1.01, N–H 1.01 | H–Pb 3.20, N–Pb 3.85 | 3.53 | 0.01 | yes |
| whole | whole | −859.4683 | −838.5871 | −0.104 | N–H 1.01, N–H 1.01, N–H 1.01 | H–Pb 2.86, N–Pb 3.75 | 3.52 | 0.02 | yes |

For the most strongly bound try, H₂O, split, E = −855.1299 − (−838.5871) − (−15.3019) = −1.241 eV. The whole search took 11 minutes on a machine with 60 CPU cores.

## Result

| Molecule | PET-MAD (eV) | Closest contacts (Å) |
| --- | --- | --- |
| H₂O, split | −1.24 | H–O 0.99, O–Ga 1.88 |
| NH₃ | −0.95 | H–O 2.13, N–Ga 2.16 |
| H₂O | −0.90 | H–O 1.65, O–Pb 2.54 |
| CO₂ | −0.70 | C–O 2.72, O–O 2.95 |
| CO | −0.32 | C–O 3.04, O–O 3.37 |

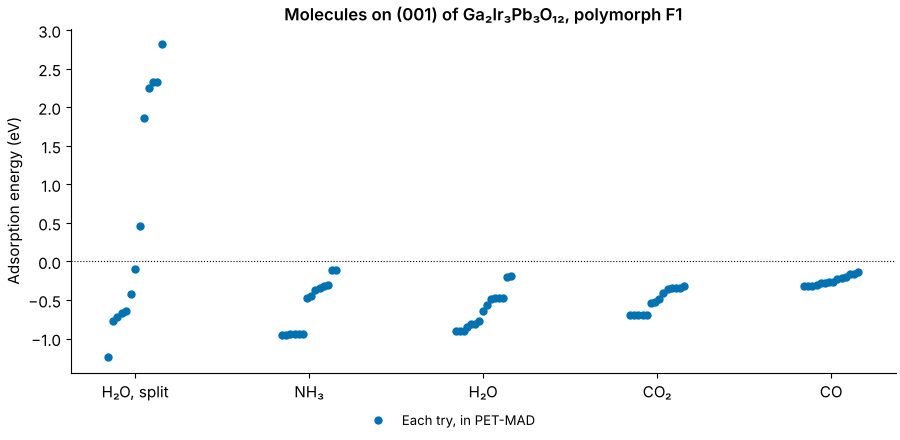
The adsorption energy at the end of each try that counts. Below zero the molecule is bound.

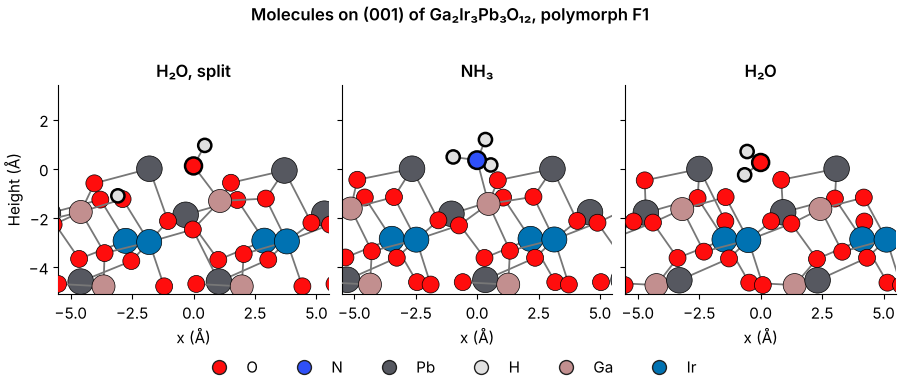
The geometries of the most strongly bound molecules in PET-MAD, seen along y, with a slice of the slab 7.2 Å deep. The molecule's atoms have heavy outlines and are drawn in front, and heights are from the face's outermost atom, which can lie outside the slice.

## Limits

These are static energies at 0 K for one molecule in each cell, with no zero-point energy or entropy. No barrier to splitting was calculated, and a search from random starts can miss the lowest site. Molecules with a spin, such as O₂, were left out, as PET-MAD has none. CO₂ was only started straight, and its lowest try stayed nearly so. Bent and bonded to the face, it might bind far more strongly. Spin–orbit coupling is left out, though it is strong in Ir and Pb. No try has a value in DFT, so these have no error bar.

## Warnings and later runs

These are from the report's output for this calculation, and apply here too.

PET-MAD usually overbinds CO₂. On other faces, DFT bound it more weakly in 95% of 257 checks, by a median of 0.15 eV, or 28%.
